# The vibrations of KGdAl8O14

The nominal charges in KGdAl8O14 are K +1, Gd +3, Al +3 and O -2. These are the harmonic vibrations of its low states, in a learned interatomic potential.

## S1, at 0.0 meV/atom

Harmonic phonons, in a supercell of 96 atoms: the mean frequency is 13.91 THz and the highest 29.94 THz.
At the few wave vectors tested for instability, no mode lies below 0.3i THz.
The zero-point energy is 86.3 meV/atom. The vibrational free energy is 67.7 meV/atom at 300 K and -101.6 at 900 K, with entropies of 1.72 and 4.48 k per atom.

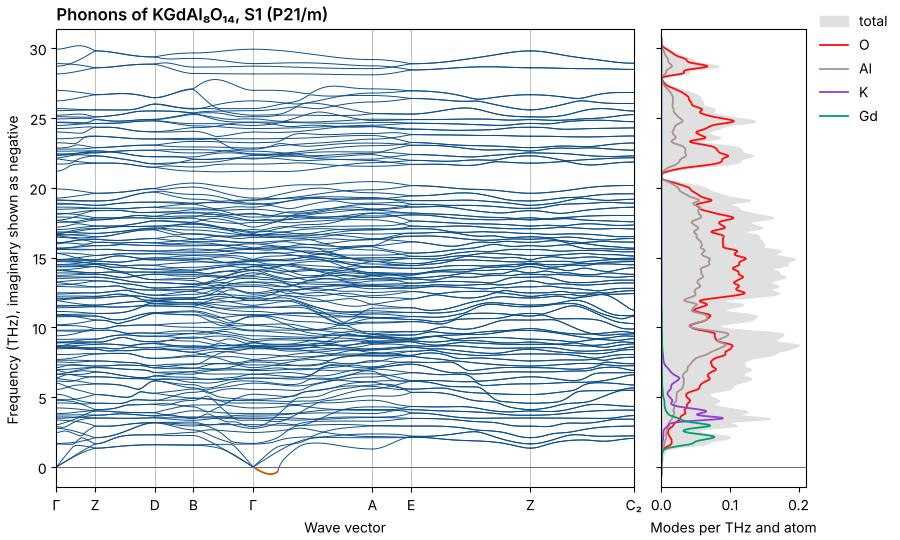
The phonon dispersion of S1, the lowest state, and its density of states by element, from finite displacements in a supercell of 768 atoms in the learned potential, with no splitting of longitudinal and transverse optical modes at Γ. A branch dips to 0.51i THz, but only where it is interpolated: at the wave vectors that the supercell holds, none is imaginary. The top tenth of the frequency range, which ends near 30.1 THz, is 79% O and 21% Al by kinetic energy, and the lowest 15% of the modes are 33% O, 26% Gd, 22% K and 18% Al.

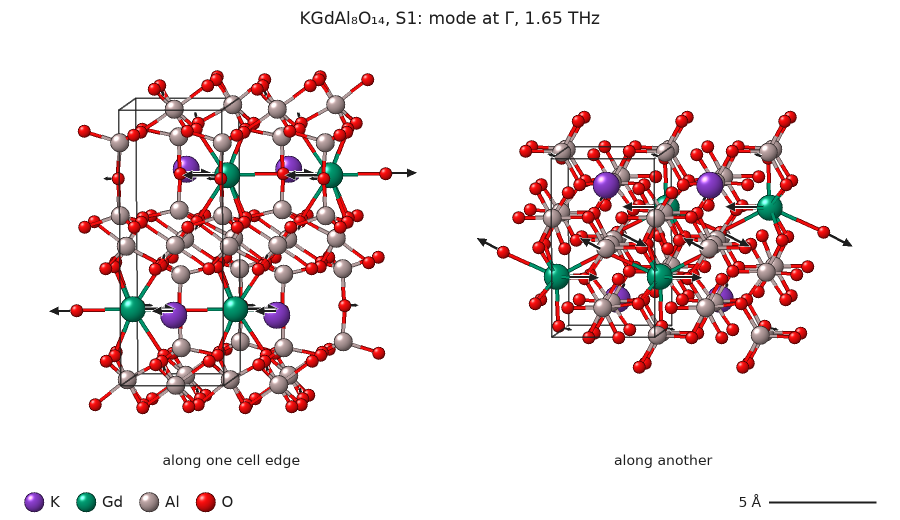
The lowest optical mode at Γ, in S1: 1.65 THz (55 cm⁻¹). By kinetic energy it is 91% Gd. The arrows give the atoms' displacements, much enlarged and seen along two edges of the cell. Those under 15% of the largest are left out.

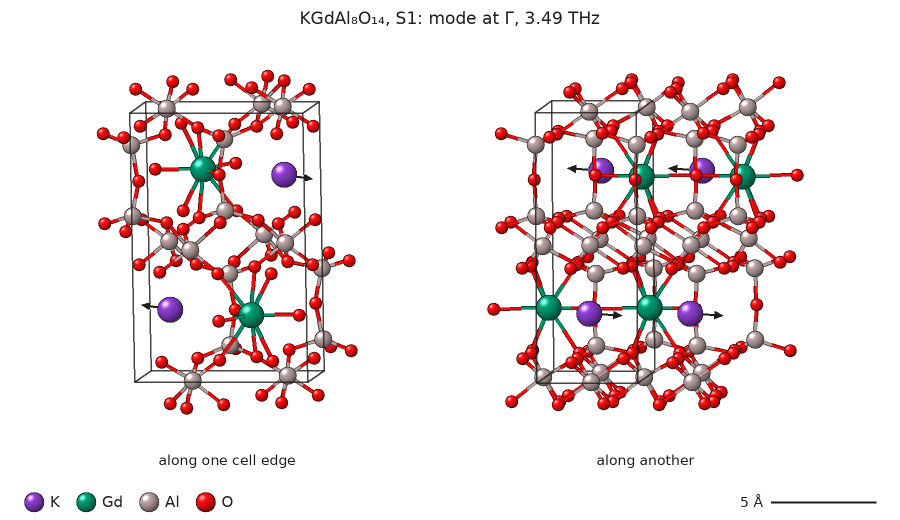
The mode at Γ in which K carries most of the motion, in S1: 3.49 THz (116 cm⁻¹). By kinetic energy it is 88% K. The arrows give the atoms' displacements, much enlarged and seen along two edges of the cell. Those under 15% of the largest are left out.

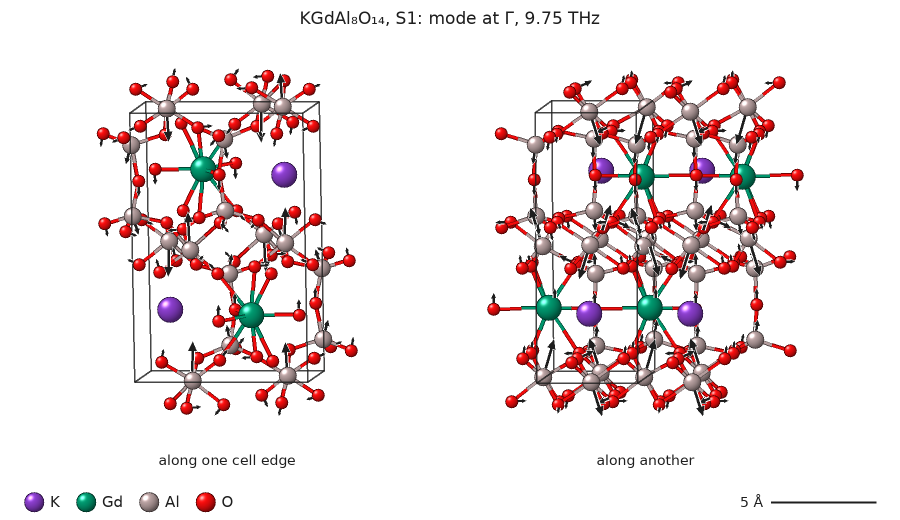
The mode at Γ in which Al carries most of the motion, in S1: 9.75 THz (325 cm⁻¹). By kinetic energy it is 84% Al and 16% O. The arrows give the atoms' displacements, much enlarged and seen along two edges of the cell. Those under 15% of the largest are left out.

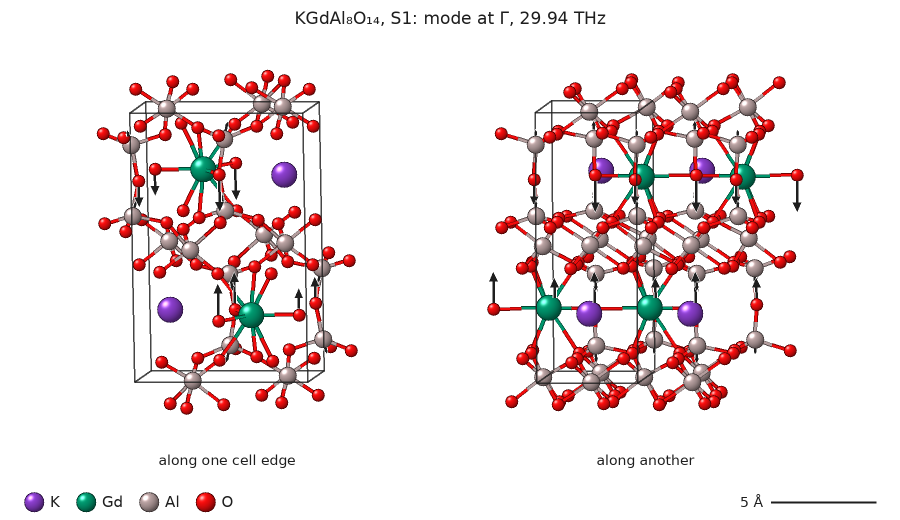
The highest mode at Γ, in S1: 29.94 THz (999 cm⁻¹). By kinetic energy it is 76% O and 24% Al. The arrows give the atoms' displacements, much enlarged and seen along two edges of the cell. Those under 15% of the largest are left out.

## S7, at +5.7 meV/atom

Harmonic phonons, in a supercell of 72 atoms: the mean frequency is 13.92 THz and the highest 30.57 THz.
At Γ, in THz: 0.00 0.00 0.00 3.02 3.43 3.57 3.74 4.16 4.19 4.94 5.13 5.16 5.42 5.88 5.94 6.06 6.46 6.59 6.77 7.35 7.72 7.86 8.25 8.39 8.62 9.28 9.49 9.50 9.71 10.59 10.67 10.75 10.80 11.75 11.88 11.93 12.17 12.53 12.76 13.22 13.36 13.41 15.62 16.56 16.78 17.00 17.62 18.27 18.93 18.95 19.53 19.60 20.11 20.32 20.78 20.89 21.49 22.28 22.80 22.82 23.31 24.05 24.31 24.47 24.55 26.16 26.24 27.70 27.78 28.37 30.12 30.36
This small supercell only interpolates most wave vectors, so imaginary modes in it are weak evidence of instability. They came out at q = (0, 0.5, 0.5), 2.23i THz.
On the mesh, 0.2% of the modes came out below 0.3i THz. Imaginary modes count as real in what follows.
The zero-point energy is 86.4 meV/atom. The vibrational free energy is 65.2 meV/atom at 300 K and -111.4 at 900 K, with entropies of 1.87 and 4.62 k per atom.

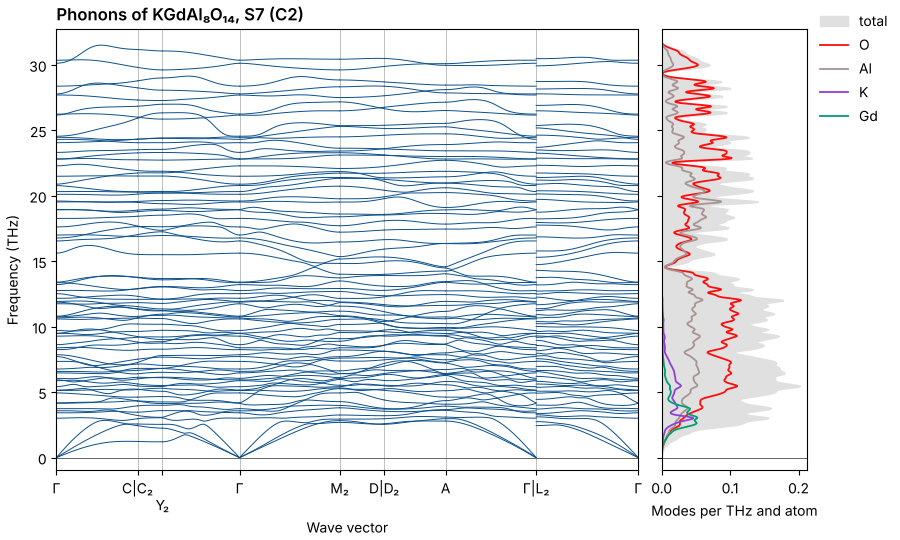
The phonon dispersion of S7, at +5.7 meV/atom, and its density of states by element, from finite displacements in a supercell of 1536 atoms in the learned potential, with no splitting of longitudinal and transverse optical modes at Γ. No branch is imaginary. The search's smaller supercell had given 2.23i THz at q = (0, 0.5, 0.5), which this one doesn't bear out. The top tenth of the frequency range, which ends near 31.5 THz, is 75% O and 25% Al by kinetic energy, and the lowest 15% of the modes are 38% O, 24% Gd, 23% Al and 15% K.

## S8, at +5.8 meV/atom

Harmonic phonons, in a supercell of 192 atoms: the mean frequency is 13.82 THz and the highest 31.45 THz.
This small supercell only interpolates most wave vectors, so imaginary modes in it are weak evidence of instability. They came out at q = (0.5, 0.5, 0), 1.39i THz (its cell is too large to follow); q = (0, 0.5, 0), 1.39i THz (its cell is too large to follow); q = (0.5, 0, 0), 1.39i THz (its cell is too large to follow); q = (0, 0, 0.5), 1.37i THz (its cell is too large to follow).
On the mesh, 1.0% of the modes came out below 0.3i THz. Imaginary modes count as real in what follows.
The zero-point energy is 85.9 meV/atom. The vibrational free energy is 66.2 meV/atom at 300 K and -105.9 at 900 K, with entropies of 1.77 and 4.53 k per atom.

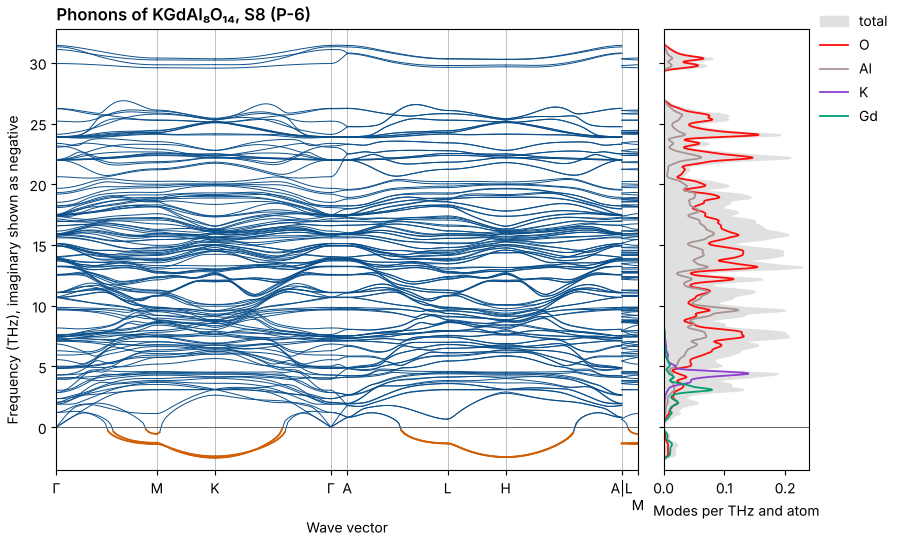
The phonon dispersion of S8, at +5.8 meV/atom, and its density of states by element, from finite displacements in a supercell of 1536 atoms in the learned potential, with no splitting of longitudinal and transverse optical modes at Γ. Branches fall to 2.51i THz, and 1.1% of all modes lie below 0.3i THz, so it is dynamically unstable. The top tenth of the frequency range, which ends near 31.5 THz, is 81% O and 19% Al by kinetic energy.

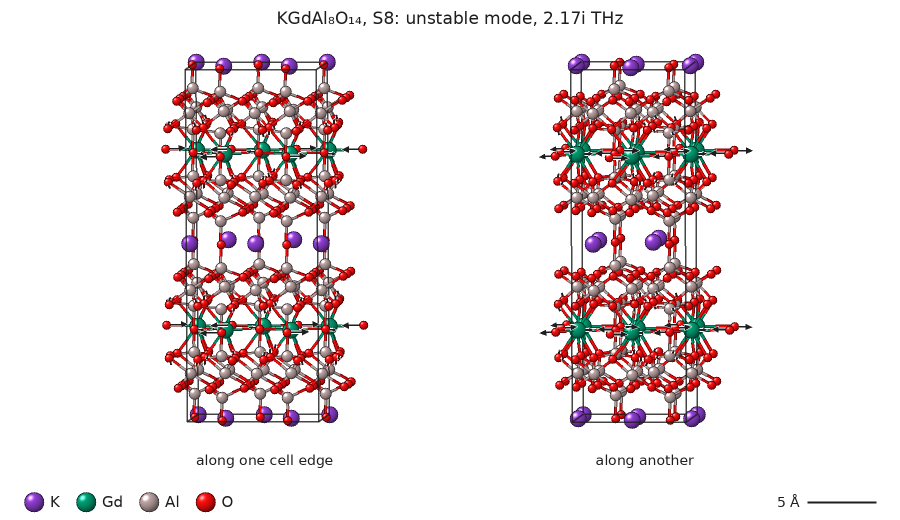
The softest mode of S8 among the wave vectors that the supercell holds, 2.17i THz at q = (-0.25, 0.5, 0) in the primitive cell's axes, which is 56% Gd and 40% O by kinetic energy. Moved along it and relaxed, the structure fell by 1.3 meV/atom. The arrows give the atoms' displacements, much enlarged and seen along two edges of the cell. Those under 15% of the largest are left out.
